# The orderings of Rb3SrCaCdCl9 on framework F2

The nominal charges in Rb3SrCaCdCl9 are Rb +1, Sr +2, Ca +2, Cd +2 and Cl -1. This lists ways in which its elements can be arranged on one framework, each relaxed, atoms and cell together. These energies come from a learned interatomic potential, not from DFT, and are for static structures at zero pressure.

Framework F2 was taken from state S5. In its cell of 60 atoms, Ca, Sr and Cd share sites, which gives 34650 arrangements. With the shared sites taken as alike it has space group Cmcm, and 12 symmetry operations map the cell on itself. 1388 distinct ones were relaxed. A lattice cluster expansion proposed most of them, by importance sampling, but every energy is the potential's own.

The mean cell, in Å and degrees: a 7.103, b 13.108, c 18.846, α 92.6, β 97.3, γ 100.3
Its other atoms, in fractional coordinates:
Rb 0.965 0.292 0.957
Rb 0.370 0.374 0.376
Rb 0.630 0.625 0.623
Rb 0.035 0.708 0.043
Rb 0.796 0.457 0.791
Rb 0.700 0.042 0.709
Rb 0.466 0.792 0.457
Rb 0.868 0.875 0.876
Rb 0.133 0.126 0.124
Rb 0.534 0.208 0.543
Rb 0.300 0.959 0.291
Rb 0.203 0.541 0.209
Cl 0.448 0.928 0.823
Cl 0.386 0.240 0.011
Cl 0.258 0.554 0.495
Cl 0.276 0.508 0.040
Cl 0.728 0.488 0.963
Cl 0.742 0.444 0.506
Cl 0.615 0.761 0.990
Cl 0.049 0.571 0.677
Cl 0.422 0.386 0.662
Cl 0.443 0.344 0.205
Cl 0.893 0.323 0.128
Cl 0.911 0.277 0.673
Cl 0.782 0.592 0.156
Cl 0.217 0.404 0.841
Cl 0.585 0.222 0.826
Cl 0.104 0.676 0.872
Cl 0.560 0.656 0.794
Cl 0.075 0.114 0.838
Cl 0.950 0.427 0.323
Cl 0.886 0.739 0.510
Cl 0.758 0.056 0.994
Cl 0.772 0.012 0.537
Cl 0.226 0.991 0.462
Cl 0.242 0.946 0.006
Cl 0.114 0.261 0.489
Cl 0.554 0.073 0.177
Cl 0.926 0.889 0.161
Cl 0.937 0.845 0.705
Cl 0.393 0.824 0.628
Cl 0.409 0.779 0.172
Cl 0.279 0.096 0.658
Cl 0.721 0.907 0.344
Cl 0.093 0.721 0.328
Cl 0.609 0.178 0.372
Cl 0.060 0.156 0.295
Cl 0.577 0.611 0.339
The shared sites:
1 0.416 0.582 0.917
2 0.415 0.085 0.916
3 0.585 0.416 0.084
4 0.584 0.918 0.083
5 0.248 0.750 0.750
6 0.248 0.249 0.750
7 0.751 0.250 0.250
8 0.751 0.750 0.250
9 0.083 0.415 0.584
10 0.917 0.084 0.416
11 0.918 0.583 0.417
12 0.082 0.918 0.583

Each line gives the elements on the shared sites in that order, the space group before relaxing if it isn't P1, the number of arrangements that symmetry makes the same as this one, the relaxed volume in Å³/atom, and the energy in meV per atom above the lowest state of Rb3SrCaCdCl9 that the search found. These are the 100 lowest of the 1388, in no order.

Sr Cd Ca Cd Cd Cd Ca Sr Sr Ca Sr Ca, ×12, 28.49, +0.4
Sr Sr Sr Sr Ca Ca Cd Cd Ca Cd Cd Ca, ×12, 28.48, +0.4
Sr Ca Cd Ca Ca Cd Cd Sr Cd Sr Ca Sr, ×12, 28.48, +0.7
Sr Cd Ca Cd Sr Ca Cd Ca Sr Cd Ca Sr, ×12, 28.49, +0.5
Ca Sr Cd Sr Ca Sr Cd Ca Cd Sr Cd Ca, ×12, 28.49, +0.6
Sr Ca Cd Sr Sr Cd Cd Sr Ca Cd Ca Ca, ×12, 28.49, +0.6
Sr Sr Ca Sr Ca Cd Ca Sr Cd Cd Ca Cd, ×12, 28.49, +0.6
Sr Ca Cd Ca Sr Cd Cd Sr Ca Cd Sr Ca, ×12, 28.50, +0.5
Cd Sr Sr Sr Cd Sr Ca Ca Cd Ca Cd Ca, ×12, 28.48, +0.6
Sr Sr Sr Cd Ca Sr Ca Cd Ca Cd Ca Cd, ×12, 28.50, +0.5
Sr Cd Ca Cd Sr Ca Cd Cd Sr Ca Sr Ca, ×12, 28.49, +0.6
Ca Cd Cd Cd Ca Cd Sr Sr Sr Ca Sr Ca, ×12, 28.48, +0.6
Cd Sr Ca Sr Cd Cd Sr Sr Cd Ca Ca Ca, ×12, 28.49, +0.6
Ca Ca Ca Ca Sr Sr Sr Cd Sr Cd Cd Cd, ×12, 28.48, +0.4
Ca Ca Sr Sr Ca Cd Ca Sr Cd Cd Cd Sr, ×12, 28.48, +0.5
Ca Cd Sr Ca Ca Cd Cd Ca Sr Cd Sr Sr, ×12, 28.48, +0.4
Cd Ca Sr Ca Cd Sr Ca Ca Cd Sr Sr Cd, ×12, 28.47, +0.6
Cd Cd Cd Cd Sr Sr Sr Ca Sr Ca Ca Ca, ×12, 28.48, +0.4
Sr Sr Ca Cd Cd Sr Sr Ca Ca Ca Cd Cd, ×12, 28.48, +0.6
Cd Cd Sr Sr Sr Cd Ca Sr Cd Ca Ca Ca, ×12, 28.48, +0.6
Cd Cd Ca Ca Cd Cd Ca Sr Sr Ca Sr Sr, ×12, 28.48, +0.6
Ca Cd Cd Sr Sr Cd Cd Ca Sr Ca Ca Sr, ×12, 28.49, +0.5
Sr Sr Cd Cd Sr Ca Cd Cd Ca Ca Sr Ca, ×12, 28.48, +0.4
Cd Ca Sr Sr Cd Cd Sr Sr Cd Ca Ca Ca, ×12, 28.50, +0.6
Ca Ca Sr Sr Sr Sr Cd Ca Cd Cd Ca Cd, ×12, 28.46, +0.6
Ca Ca Cd Sr Sr Cd Ca Sr Cd Ca Cd Sr, ×12, 28.49, +0.5
Ca Sr Ca Ca Ca Sr Sr Sr Cd Cd Cd Cd, ×12, 28.47, +0.5
Cd Ca Cd Sr Sr Ca Ca Sr Cd Ca Cd Sr, ×12, 28.50, +0.3
Cd Sr Cd Ca Ca Sr Sr Sr Cd Ca Cd Ca, ×12, 28.48, +0.5
Sr Cd Ca Cd Ca Cd Cd Ca Sr Ca Sr Sr, ×12, 28.49, +0.4
Ca Ca Ca Sr Sr Cd Cd Sr Cd Cd Ca Sr, ×12, 28.50, +0.3
Ca Cd Sr Ca Sr Ca Cd Cd Sr Cd Sr Ca, ×12, 28.48, +0.6
Ca Ca Cd Ca Sr Sr Sr Sr Cd Ca Cd Cd, ×12, 28.48, +0.6
Sr Cd Cd Cd Sr Ca Ca Sr Ca Ca Sr Cd, ×12, 28.48, +0.6
Ca Ca Ca Ca Sr Sr Sr Sr Cd Cd Cd Cd, P-1, ×6, 28.47, +0.2
Ca Cd Ca Cd Cd Cd Sr Sr Sr Ca Sr Ca, ×12, 28.49, +0.5
Ca Ca Sr Cd Sr Sr Sr Cd Ca Cd Ca Cd, ×12, 28.48, +0.6
Sr Cd Sr Ca Cd Ca Sr Ca Sr Cd Ca Cd, ×12, 28.49, +0.6
Ca Ca Sr Sr Ca Sr Cd Cd Cd Sr Cd Ca, ×12, 28.46, +0.6
Ca Sr Ca Ca Cd Sr Sr Cd Sr Ca Cd Cd, ×12, 28.49, +0.5
Sr Sr Cd Ca Ca Sr Cd Cd Ca Sr Cd Ca, ×12, 28.48, +0.5
Sr Ca Sr Cd Cd Ca Sr Cd Sr Ca Ca Cd, ×12, 28.49, +0.5
Cd Sr Cd Cd Cd Ca Sr Ca Ca Sr Ca Sr, ×12, 28.49, +0.5
Cd Sr Sr Sr Cd Ca Sr Ca Cd Ca Cd Ca, ×12, 28.49, +0.4
Cd Sr Cd Cd Ca Sr Ca Cd Ca Sr Sr Ca, ×12, 28.48, +0.5
Sr Cd Ca Ca Sr Cd Ca Ca Sr Cd Sr Cd, ×12, 28.49, +0.5
Cd Ca Sr Ca Cd Ca Sr Ca Cd Sr Sr Cd, ×12, 28.48, +0.6
Ca Cd Ca Sr Sr Cd Cd Sr Cd Ca Sr Ca, P-1, ×6, 28.49, +0.3
Cd Cd Cd Cd Sr Ca Sr Sr Ca Ca Ca Sr, ×12, 28.48, +0.5
Cd Ca Cd Sr Sr Sr Ca Cd Ca Sr Cd Ca, ×12, 28.48, +0.5
Ca Ca Sr Sr Sr Ca Cd Sr Cd Cd Cd Ca, ×12, 28.49, +0.6
Cd Sr Cd Ca Cd Ca Ca Cd Sr Sr Ca Sr, ×12, 28.48, +0.5
Ca Sr Ca Ca Sr Sr Cd Cd Ca Cd Cd Sr, ×12, 28.49, +0.7
Ca Cd Ca Cd Ca Cd Sr Sr Sr Cd Ca Sr, P-1, ×6, 28.47, +0.5
Cd Cd Sr Ca Cd Ca Sr Ca Ca Sr Sr Cd, ×12, 28.49, +0.6
Ca Cd Cd Cd Sr Ca Cd Ca Sr Ca Sr Sr, ×12, 28.50, +0.5
Ca Sr Sr Cd Ca Sr Sr Cd Ca Cd Cd Ca, ×12, 28.48, +0.7
Cd Sr Ca Cd Ca Sr Ca Cd Sr Ca Cd Sr, ×12, 28.49, +0.7
Sr Sr Ca Cd Cd Ca Sr Sr Ca Cd Ca Cd, P-1, ×6, 28.47, +0.6
Cd Ca Ca Sr Ca Sr Cd Cd Ca Sr Cd Sr, ×12, 28.48, +0.6
Sr Cd Ca Cd Cd Ca Sr Ca Sr Ca Sr Cd, ×12, 28.50, +0.6
Ca Cd Cd Sr Sr Cd Cd Ca Ca Ca Sr Sr, ×12, 28.49, +0.6
Cd Sr Ca Sr Cd Cd Ca Ca Cd Sr Ca Sr, ×12, 28.49, +0.2
Sr Sr Ca Sr Ca Cd Ca Cd Cd Sr Cd Ca, ×12, 28.47, +0.6
Ca Ca Sr Sr Cd Ca Sr Ca Cd Sr Cd Cd, ×12, 28.49, +0.6
Sr Ca Ca Ca Sr Cd Cd Sr Cd Cd Sr Ca, ×12, 28.49, +0.3
Sr Sr Ca Sr Cd Cd Ca Ca Cd Sr Cd Ca, ×12, 28.48, +0.6
Sr Sr Ca Ca Cd Cd Ca Cd Ca Sr Sr Cd, ×12, 28.48, +0.6
Ca Cd Ca Cd Cd Sr Sr Ca Sr Sr Ca Cd, ×12, 28.50, +0.6
Cd Sr Sr Sr Cd Ca Ca Ca Cd Sr Cd Ca, ×12, 28.50, +0.6
Ca Cd Cd Cd Ca Cd Sr Sr Ca Sr Sr Ca, ×12, 28.49, +0.6
Sr Cd Sr Sr Ca Cd Cd Ca Ca Ca Sr Cd, ×12, 28.48, +0.6
Cd Sr Ca Sr Cd Ca Sr Sr Cd Ca Cd Ca, ×12, 28.49, +0.5
Ca Cd Sr Cd Ca Ca Sr Ca Sr Cd Sr Cd, ×12, 28.49, +0.5
Ca Cd Ca Cd Sr Ca Sr Sr Sr Cd Ca Cd, ×12, 28.49, +0.7
Cd Sr Sr Ca Cd Sr Ca Cd Ca Ca Cd Sr, P-1, ×6, 28.49, +0.6
Sr Cd Ca Cd Ca Cd Cd Sr Ca Ca Sr Sr, ×12, 28.48, +0.6
Sr Sr Cd Ca Ca Cd Cd Sr Cd Ca Ca Sr, ×12, 28.48, +0.4
Sr Cd Ca Ca Cd Cd Ca Sr Sr Ca Sr Cd, ×12, 28.49, +0.5
Ca Ca Ca Ca Cd Sr Sr Sr Cd Sr Cd Cd, ×12, 28.48, +0.5
Sr Ca Sr Sr Cd Cd Ca Sr Ca Cd Ca Cd, ×12, 28.48, +0.7
Ca Cd Sr Sr Cd Cd Sr Sr Ca Ca Ca Cd, ×12, 28.50, +0.6
Ca Cd Cd Cd Ca Ca Cd Sr Ca Sr Sr Sr, ×12, 28.49, +0.6
Ca Ca Cd Cd Sr Sr Cd Cd Ca Sr Sr Ca, ×12, 28.48, +0.5
Sr Sr Cd Ca Ca Ca Cd Sr Ca Cd Cd Sr, ×12, 28.47, +0.5
Cd Cd Sr Sr Ca Cd Ca Ca Cd Sr Sr Ca, ×12, 28.46, +0.6
Cd Ca Sr Ca Cd Sr Ca Cd Ca Sr Sr Cd, ×12, 28.47, +0.5
Cd Ca Cd Ca Sr Cd Ca Ca Cd Sr Sr Sr, ×12, 28.48, +0.6
Sr Ca Ca Sr Sr Ca Cd Sr Cd Cd Ca Cd, ×12, 28.49, +0.6
Ca Cd Sr Cd Ca Sr Ca Ca Sr Cd Sr Cd, ×12, 28.50, +0.5
Cd Ca Sr Sr Cd Cd Ca Ca Cd Sr Sr Ca, ×12, 28.48, +0.5
Cd Cd Sr Cd Cd Ca Sr Sr Sr Ca Ca Ca, ×12, 28.49, +0.6
Sr Ca Cd Ca Sr Cd Cd Ca Sr Cd Ca Sr, ×12, 28.49, +0.6
Cd Sr Ca Ca Cd Sr Ca Cd Sr Ca Cd Sr, ×12, 28.48, +0.5
Sr Sr Cd Cd Sr Sr Cd Ca Ca Cd Ca Ca, ×12, 28.49, +0.6
Sr Cd Cd Cd Ca Ca Cd Sr Sr Ca Ca Sr, ×12, 28.48, +0.6
Sr Cd Ca Cd Sr Sr Ca Sr Ca Cd Ca Cd, ×12, 28.49, +0.4
Cd Ca Sr Sr Ca Sr Ca Cd Cd Sr Cd Ca, ×12, 28.48, +0.4
Sr Ca Sr Ca Ca Cd Sr Sr Cd Cd Ca Cd, ×12, 28.49, +0.6
Ca Ca Sr Sr Ca Sr Ca Cd Cd Sr Cd Cd, ×12, 28.47, +0.5

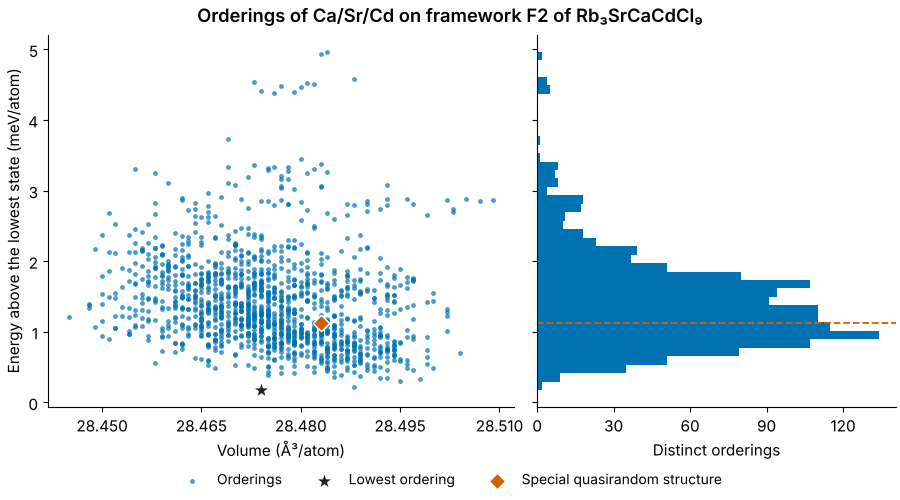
A sample of 1,388 orderings of Ca/Sr/Cd in the 60-atom cell of framework F2, weighted towards low energies, lies from +0.2 to +5.0 meV/atom once relaxed. The special quasirandom structure lies at +1.1.
